# The electronic structure of ScTl8FeBr12Cl2, state by state (part 1 of 2)

The nominal charges in ScTl8FeBr12Cl2 are Sc +3, Tl +1, Fe +3, Br -1 and Cl -1. A search with a learned interatomic potential found its low states, of which a few were chosen to stand for the rest. The states were relaxed in DFT (VASP 6.6.1, r²SCAN+rVV10, PAW, a cutoff of 600 eV, no spin-orbit coupling and no U), keeping their symmetry. They were picked by the potential's energies, as the lowest states of the close polymorphs and of some unlike ones, with samples of the orderings, so some low states are left out. The relaxations used a coarser k-mesh than the final energies and bands. Spins started parallel, so other magnetic orders weren't tried here. A structure is given by its space group, its conventional cell in Å and degrees, and one atom of each site, with its Wyckoff position and fractional coordinates. Wave vectors and meshes refer to the primitive cell that was calculated, which isn't always the one printed. An atom's neighbours are those within 1.2 times the distance of its nearest, with each distance scaled by the two atoms' covalent radii, and any within the sum of those radii.

F1-1, one ordering of polymorph F1, has 48 atoms in the cell that was calculated.
Its relaxation, from the learned potential's structure, with the volume in Å³/atom, the pressure in GPa, the largest force in eV/Å and the energy in meV/atom above the last step's:
30.866 +0.42 0.098 +0.74
31.487 +0.05 0.093 +0.55
31.253 -0.01 0.032 0.00
Relaxed:
P21; a 7.105, b 15.820, c 13.346, α 90.0, β 90.4, γ 90.0
Sc 2a 0.197 0.475 0.751
Tl 2a 0.309 0.042 0.398
Tl 2a 0.746 0.055 0.953
Tl 2a 0.735 0.437 0.957
Tl 2a 0.309 0.443 0.401
Tl 2a 0.273 0.236 0.106
Tl 2a 0.044 0.244 0.548
Tl 2a 0.553 0.240 0.797
Tl 2a 0.758 0.246 0.264
Fe 2a 0.812 0.514 0.256
Br 2a 0.842 0.074 0.410
Br 2a 0.245 0.111 0.900
Br 2a 0.269 0.376 0.909
Br 2a 0.845 0.416 0.411
Br 2a 0.891 0.382 0.720
Br 2a 0.529 0.430 0.194
Br 2a 0.624 0.613 0.368
Br 2a 0.987 0.909 0.840
Br 2a 0.894 0.102 0.711
Br 2a 0.385 0.370 0.632
Br 2a 0.288 0.744 0.975
Br 2a 0.694 0.742 0.651
Cl 2a 0.473 0.559 0.807
Cl 2a 0.003 0.074 0.155
Sc has 6 Br/Cl at 2.46–2.68 Å; Tl has 7 or 8 Br/Cl at 3.16–3.83 Å (uncounted ones from 3.57); Fe has 6 Br at 2.54–2.62 Å.
By those neighbours, no two Sc share an anion; the Tl polyhedra share corners, edges and faces with one another and form a three-dimensional network; no two Fe share an anion. All the bonds between cations and anions together form a three-dimensional network.

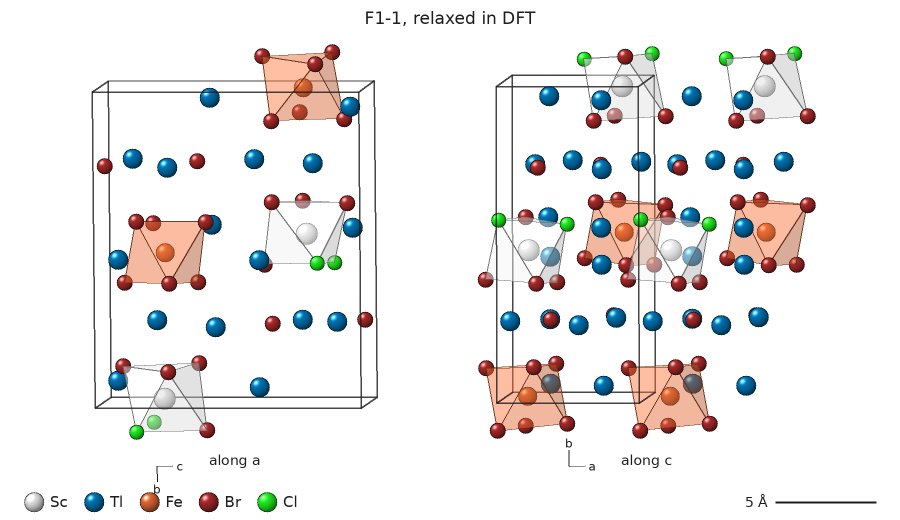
F1-1, relaxed in DFT, seen along a (left) and along c (right), with its conventional cell outlined. Polyhedra are drawn round Sc and Fe, and the bonds of Tl are left out.

Volume 31.25 Å³/atom. Energy 0.0 meV/atom above DFT's lowest, where the learned potential had 0.0 above its own lowest of these.
On the final k-mesh, 3×2×2, the largest force is 0.043 eV/Å.
The gap is 1.09 eV, and direct to within 0.005 eV.
The valence top lies at k = (0.333, 0.500, 0.000) in the calculated cell's axes in the down spin, and is, by the weights at the k-mesh's own edge, 61% Br p and 33% Tl s. Its inverse masses along x, y and z are 0.17, 0.61 and 0.22 per electron mass.
The conduction bottom lies at k = (0.000, 0.000, 0.000) in the calculated cell's axes in the down spin, and is, by the weights at the k-mesh's own edge, 92% Fe d and 6% Br p. Its inverse masses along x, y and z are 0.17, 0.03 and 0.00 per electron mass.
The net moment's size is 10.00 μB for the 48 atoms, with Fe 3.88 and Br 0.00 to 0.12 in the atoms' spheres.
The relaxation and the bands in r²SCAN+rVV10 took 104.93 CPU core-hours.
The density of states per eV and atom, smeared by 0.1 eV, against the energy in eV from the valence top. An orbital's share counts only what lies in the atoms' spheres. Energies with no states are left out. Columns: total, Cl p, Sc d, Fe d, Br p, Tl s, Tl p, up, down.
-5.4: 0.02 0.00 0.00 0.01 0.00 0.00 0.00 0.02 0.00
-5.2: 0.42 0.00 0.00 0.22 0.04 0.04 0.00 0.41 0.01
-5.0: 0.75 0.00 0.00 0.36 0.07 0.10 0.00 0.60 0.15
-4.8: 0.72 0.01 0.00 0.10 0.09 0.21 0.00 0.36 0.36
-4.6: 0.81 0.01 0.00 0.08 0.10 0.27 0.00 0.43 0.39
-4.4: 0.66 0.01 0.00 0.05 0.08 0.23 0.00 0.36 0.30
-4.2: 0.53 0.01 0.00 0.02 0.07 0.19 0.00 0.30 0.23
-4.0: 0.49 0.01 0.00 0.01 0.08 0.16 0.00 0.29 0.20
-3.8: 0.33 0.01 0.00 0.00 0.07 0.09 0.00 0.14 0.19
-3.6: 0.10 0.01 0.00 0.00 0.02 0.02 0.00 0.04 0.06
-3.4: 0.28 0.04 0.00 0.00 0.06 0.01 0.00 0.14 0.13
-3.2: 0.37 0.03 0.00 0.00 0.11 0.01 0.00 0.20 0.17
-3.0: 0.90 0.07 0.01 0.01 0.30 0.02 0.01 0.43 0.48
-2.8: 1.05 0.10 0.01 0.02 0.34 0.02 0.01 0.49 0.56
-2.6: 1.07 0.08 0.02 0.03 0.38 0.03 0.01 0.47 0.60
-2.4: 1.12 0.07 0.02 0.04 0.42 0.03 0.01 0.49 0.63
-2.2: 0.83 0.05 0.01 0.02 0.32 0.04 0.01 0.37 0.46
-2.0: 0.79 0.05 0.01 0.01 0.32 0.03 0.01 0.40 0.40
-1.8: 0.96 0.06 0.01 0.01 0.40 0.03 0.01 0.52 0.44
-1.6: 1.10 0.06 0.00 0.01 0.49 0.03 0.02 0.56 0.53
-1.4: 1.28 0.07 0.00 0.01 0.60 0.04 0.02 0.67 0.61
-1.2: 1.55 0.07 0.00 0.01 0.77 0.05 0.02 0.81 0.75
-1.0: 1.49 0.05 0.00 0.01 0.78 0.06 0.01 0.76 0.73
-0.8: 1.26 0.02 0.00 0.01 0.69 0.07 0.01 0.62 0.64
-0.6: 0.92 0.01 0.00 0.02 0.49 0.08 0.01 0.49 0.43
-0.4: 0.80 0.01 0.00 0.02 0.39 0.12 0.01 0.40 0.40
-0.2: 0.88 0.01 0.00 0.02 0.41 0.17 0.01 0.49 0.39
0.0: 0.39 0.00 0.00 0.01 0.18 0.09 0.00 0.22 0.17
0.2: 0.02 0.00 0.00 0.00 0.01 0.00 0.00 0.01 0.01
1.0: 0.17 0.00 0.00 0.13 0.01 0.00 0.00 0.00 0.17
1.2: 0.43 0.00 0.00 0.33 0.03 0.01 0.00 0.00 0.43
1.4: 0.03 0.00 0.00 0.02 0.00 0.00 0.00 0.00 0.03
1.6: 0.09 0.00 0.00 0.06 0.02 0.00 0.00 0.00 0.09
1.8: 0.23 0.00 0.00 0.14 0.04 0.00 0.00 0.00 0.23
2.0: 0.09 0.00 0.00 0.05 0.02 0.00 0.00 0.00 0.09
3.0: 0.03 0.00 0.02 0.00 0.00 0.00 0.00 0.02 0.01
3.2: 0.70 0.01 0.42 0.00 0.02 0.00 0.01 0.36 0.35
3.4: 0.50 0.01 0.30 0.00 0.02 0.00 0.01 0.24 0.26
3.6: 0.08 0.00 0.01 0.00 0.00 0.00 0.02 0.05 0.03
3.8: 0.35 0.00 0.03 0.00 0.02 0.00 0.08 0.18 0.17
4.0: 0.51 0.00 0.06 0.00 0.03 0.00 0.10 0.26 0.24
4.2: 0.64 0.00 0.09 0.00 0.04 0.00 0.13 0.33 0.32
4.4: 0.65 0.00 0.08 0.00 0.05 0.00 0.14 0.33 0.31
4.6: 0.73 0.01 0.10 0.00 0.06 0.00 0.15 0.37 0.36
4.8: 0.70 0.01 0.07 0.00 0.05 0.00 0.16 0.35 0.35
5.0: 0.70 0.01 0.05 0.00 0.06 0.00 0.17 0.35 0.35
5.2: 0.73 0.01 0.03 0.00 0.06 0.00 0.19 0.36 0.37
5.4: 0.70 0.01 0.02 0.00 0.06 0.00 0.19 0.35 0.35
5.6: 0.72 0.01 0.03 0.00 0.06 0.00 0.20 0.36 0.36
5.8: 0.71 0.01 0.02 0.00 0.06 0.00 0.21 0.35 0.36
6.0: 0.67 0.01 0.01 0.00 0.05 0.00 0.20 0.34 0.33

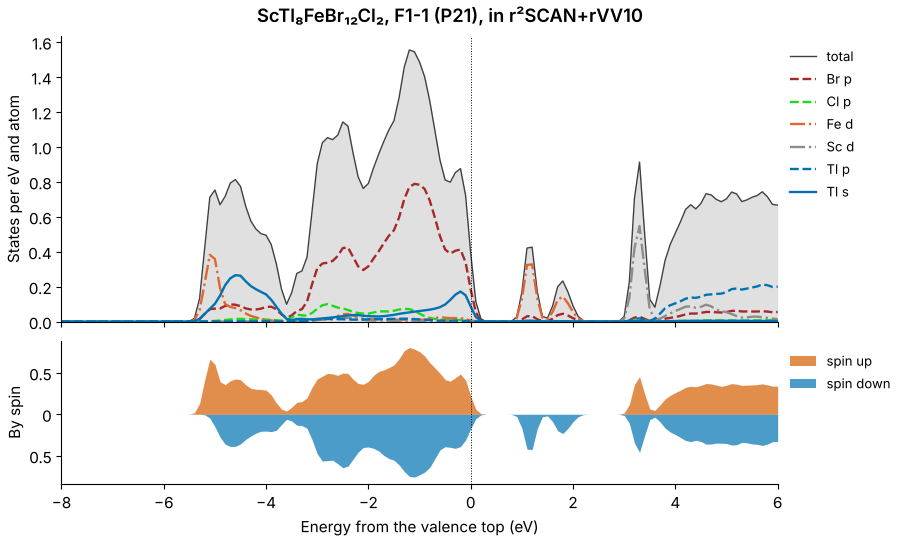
Density of states of F1-1, smeared by 0.1 eV. The gap on the k-mesh is 1.09 eV. The valence top has most weight on Br p, and the conduction bottom on Fe d. No bands along a path were calculated for this cell of 48 atoms.

F1-131, an ordering of polymorph F1, has 48 atoms in the cell that was calculated.
Its relaxation, from the learned potential's structure, with the volume in Å³/atom, the pressure in GPa, the largest force in eV/Å and the energy in meV/atom above the last step's:
30.982 +0.43 0.734 +7.66
30.367 +1.20 0.741 +11.48
31.392 +0.04 0.189 +0.41
30.975 +0.26 0.225 +0.63
31.210 +0.03 0.047 +0.03
31.246 +0.07 0.032 0.00
Relaxed:
P1; a 7.122, b 13.326, c 15.805, α 90.1, β 90.2, γ 90.9
Sc 0.193 0.745 0.030
Sc 0.183 0.746 0.486
Tl 0.316 0.405 0.458
Tl 0.734 0.955 0.452
Tl 0.738 0.958 0.067
Tl 0.308 0.398 0.057
Tl 0.693 0.598 0.956
Tl 0.262 0.045 0.945
Tl 0.254 0.043 0.566
Tl 0.681 0.604 0.554
Tl 0.283 0.107 0.257
Tl 0.044 0.549 0.262
Tl 0.727 0.896 0.749
Tl 0.954 0.452 0.756
Tl 0.559 0.792 0.265
Tl 0.766 0.264 0.256
Tl 0.448 0.202 0.755
Tl 0.239 0.736 0.756
Fe 0.813 0.256 0.527
Fe 0.811 0.254 0.984
Br 0.480 0.808 0.938
Br 0.009 0.158 0.423
Br 0.985 0.843 0.921
Br 0.527 0.195 0.443
Br 0.848 0.411 0.430
Br 0.248 0.905 0.387
Br 0.267 0.904 0.127
Br 0.847 0.409 0.083
Br 0.158 0.585 0.928
Br 0.743 0.098 0.889
Br 0.752 0.099 0.624
Br 0.149 0.586 0.588
Br 0.887 0.714 0.121
Br 0.532 0.193 0.072
Br 0.621 0.364 0.887
Br 0.108 0.288 0.614
Br 0.014 0.159 0.090
Br 0.383 0.628 0.134
Br 0.102 0.285 0.896
Br 0.627 0.367 0.627
Br 0.289 0.974 0.754
Br 0.692 0.650 0.754
Br 0.712 0.022 0.259
Br 0.303 0.353 0.258
Cl 0.987 0.841 0.587
Cl 0.894 0.711 0.402
Cl 0.461 0.806 0.570
Cl 0.366 0.638 0.389
Sc has 6 Br/Cl at 2.48–2.68 Å; Tl has 7 or 8 Br/Cl at 3.13–3.84 Å (uncounted ones from 3.51); Fe has 6 Br at 2.53–2.62 Å.
By those neighbours, no two Sc share an anion; the Tl polyhedra share corners, edges and faces with one another and form a three-dimensional network; no two Fe share an anion. All the bonds between cations and anions together form a three-dimensional network.

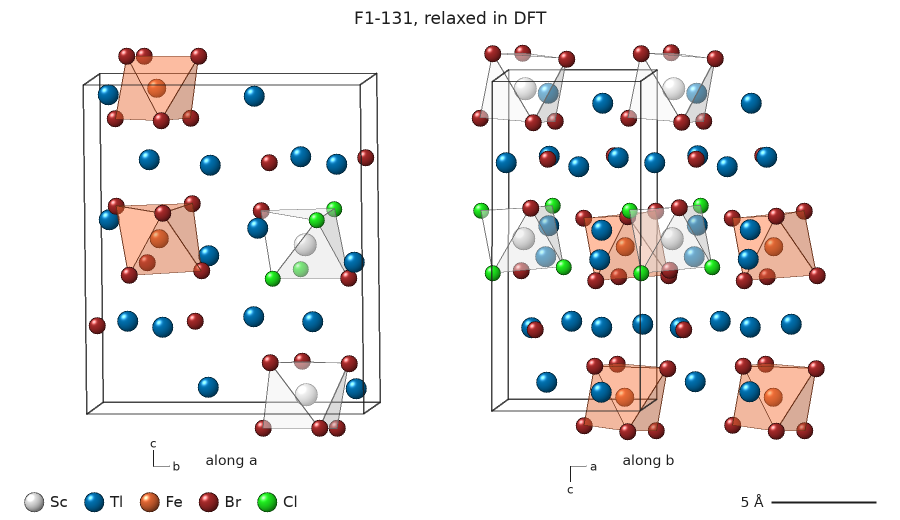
F1-131, relaxed in DFT, seen along a (left) and along b (right), with its conventional cell outlined. Polyhedra are drawn round Sc and Fe, and the bonds of Tl are left out.

Volume 31.25 Å³/atom. Energy +1.8 meV/atom above DFT's lowest, where the learned potential had +1.7 above its own lowest of these.
On the final k-mesh, 3×2×2, the largest force is 0.046 eV/Å.
The gap is 1.06 eV, and direct.
The valence top lies at k = (0.000, 0.000, 0.000) in the calculated cell's axes in the down spin, and is, by the weights at the k-mesh's own edge, 66% Br p and 32% Tl s. Its inverse masses along x, y and z are 0.28, 0.54 and 0.71 per electron mass.
The conduction bottom lies at k = (0.000, 0.000, 0.000) in the calculated cell's axes in the down spin, and is, by the weights at the k-mesh's own edge, 92% Fe d and 6% Br p. Its inverse masses along x, y and z are 0.23, 0.01 and 0.05 per electron mass.
The net moment's size is 10.00 μB for the 48 atoms, with Br 0.00 to 0.12 and Fe 3.88 in the atoms' spheres.
The relaxation and the bands in r²SCAN+rVV10 took 5516 s on 60 CPU cores (Intel(R) Xeon(R) Processor).
The bands nearest the valence top, in eV from it, for the up spin:
Γ: -0.39 -0.37 -0.32 -0.29 -0.24 -0.16 -0.13 -0.04 3.15 3.17 3.19 3.27 3.30 3.36 3.77 3.89
X: -0.36 -0.33 -0.32 -0.23 -0.19 -0.17 -0.14 -0.07 3.16 3.18 3.19 3.27 3.31 3.36 3.75 3.78
Y: -0.40 -0.34 -0.30 -0.29 -0.21 -0.17 -0.15 -0.06 3.15 3.18 3.18 3.27 3.29 3.35 3.83 4.00
Z: -0.35 -0.32 -0.28 -0.22 -0.20 -0.16 -0.13 -0.05 3.15 3.18 3.21 3.27 3.32 3.39 3.49 3.76
R_2: -0.35 -0.33 -0.32 -0.26 -0.18 -0.16 -0.11 -0.01 3.14 3.18 3.21 3.27 3.30 3.38 3.62 3.67
T_2: -0.34 -0.30 -0.28 -0.25 -0.22 -0.18 -0.14 0.02 3.15 3.17 3.21 3.27 3.29 3.39 3.62 3.70
U_2: -0.36 -0.33 -0.29 -0.26 -0.20 -0.16 -0.10 -0.06 3.14 3.19 3.21 3.28 3.32 3.37 3.65 3.71
V_2: -0.35 -0.31 -0.27 -0.24 -0.22 -0.17 -0.15 -0.10 3.15 3.17 3.18 3.27 3.31 3.35 3.85 3.87
0.2 of the way from Γ to X: -0.39 -0.35 -0.33 -0.28 -0.24 -0.16 -0.13 -0.04 3.15 3.17 3.19 3.27 3.30 3.36 3.76 3.88
0.4 of the way from Γ to X: -0.38 -0.34 -0.33 -0.26 -0.24 -0.16 -0.14 -0.05 3.15 3.17 3.19 3.27 3.30 3.36 3.75 3.85
0.6 of the way from Γ to X: -0.36 -0.34 -0.32 -0.24 -0.22 -0.17 -0.14 -0.06 3.16 3.18 3.19 3.27 3.31 3.36 3.74 3.82
0.8 of the way from Γ to X: -0.36 -0.33 -0.32 -0.23 -0.20 -0.17 -0.14 -0.06 3.16 3.18 3.19 3.27 3.31 3.36 3.74 3.79
0.2 of the way from Y to Γ: -0.39 -0.34 -0.32 -0.28 -0.21 -0.17 -0.15 -0.06 3.15 3.18 3.18 3.27 3.30 3.35 3.84 3.95
0.4 of the way from Y to Γ: -0.38 -0.34 -0.33 -0.27 -0.23 -0.16 -0.15 -0.05 3.15 3.18 3.19 3.27 3.30 3.35 3.85 3.89
0.6 of the way from Y to Γ: -0.39 -0.35 -0.33 -0.27 -0.24 -0.16 -0.14 -0.04 3.15 3.18 3.19 3.27 3.30 3.35 3.82 3.89
0.8 of the way from Y to Γ: -0.40 -0.36 -0.32 -0.28 -0.24 -0.16 -0.14 -0.04 3.15 3.17 3.19 3.27 3.30 3.36 3.78 3.90
0.2 of the way from Γ to Z: -0.39 -0.37 -0.33 -0.29 -0.25 -0.17 -0.12 -0.04 3.15 3.18 3.20 3.27 3.31 3.36 3.75 3.88
0.4 of the way from Γ to Z: -0.41 -0.37 -0.33 -0.29 -0.21 -0.17 -0.12 -0.06 3.14 3.19 3.21 3.28 3.32 3.37 3.72 3.78
0.6 of the way from Γ to Z: -0.40 -0.34 -0.30 -0.25 -0.19 -0.15 -0.13 -0.08 3.13 3.19 3.22 3.28 3.32 3.38 3.62 3.71
0.8 of the way from Γ to Z: -0.37 -0.32 -0.28 -0.23 -0.19 -0.15 -0.13 -0.06 3.14 3.18 3.21 3.28 3.32 3.38 3.52 3.73
0.2 of the way from R_2 to Γ: -0.36 -0.31 -0.29 -0.26 -0.21 -0.16 -0.12 -0.04 3.14 3.19 3.21 3.27 3.30 3.38 3.66 3.70
0.4 of the way from R_2 to Γ: -0.39 -0.33 -0.28 -0.24 -0.21 -0.15 -0.14 -0.09 3.14 3.19 3.21 3.27 3.31 3.38 3.71 3.80
0.6 of the way from R_2 to Γ: -0.40 -0.37 -0.31 -0.26 -0.19 -0.18 -0.13 -0.08 3.14 3.19 3.21 3.27 3.31 3.37 3.77 3.86
0.8 of the way from R_2 to Γ: -0.38 -0.36 -0.33 -0.28 -0.23 -0.17 -0.13 -0.05 3.15 3.18 3.20 3.27 3.31 3.36 3.77 3.90
0.2 of the way from Γ to T_2: -0.39 -0.37 -0.34 -0.29 -0.24 -0.16 -0.13 -0.04 3.15 3.18 3.20 3.27 3.31 3.36 3.78 3.89
0.4 of the way from Γ to T_2: -0.42 -0.36 -0.33 -0.28 -0.20 -0.17 -0.13 -0.07 3.13 3.19 3.21 3.28 3.31 3.37 3.78 3.84
0.6 of the way from Γ to T_2: -0.41 -0.31 -0.30 -0.27 -0.18 -0.17 -0.11 -0.09 3.13 3.19 3.21 3.28 3.31 3.38 3.72 3.77
0.8 of the way from Γ to T_2: -0.35 -0.30 -0.28 -0.27 -0.21 -0.18 -0.14 -0.01 3.14 3.18 3.21 3.27 3.30 3.38 3.67 3.69
0.2 of the way from U_2 to Γ: -0.35 -0.33 -0.29 -0.24 -0.20 -0.16 -0.11 -0.07 3.14 3.19 3.21 3.28 3.32 3.37 3.64 3.75
0.4 of the way from U_2 to Γ: -0.37 -0.34 -0.28 -0.23 -0.21 -0.16 -0.12 -0.09 3.15 3.19 3.21 3.28 3.32 3.38 3.67 3.76
0.6 of the way from U_2 to Γ: -0.39 -0.36 -0.31 -0.26 -0.20 -0.19 -0.13 -0.06 3.14 3.19 3.21 3.28 3.31 3.37 3.72 3.82
0.8 of the way from U_2 to Γ: -0.37 -0.36 -0.33 -0.28 -0.24 -0.17 -0.12 -0.04 3.15 3.18 3.20 3.27 3.31 3.36 3.75 3.90
0.2 of the way from Γ to V_2: -0.38 -0.35 -0.33 -0.27 -0.24 -0.16 -0.14 -0.04 3.15 3.18 3.19 3.27 3.30 3.35 3.78 3.90
0.4 of the way from Γ to V_2: -0.36 -0.35 -0.32 -0.25 -0.24 -0.16 -0.15 -0.05 3.15 3.18 3.19 3.27 3.30 3.35 3.80 3.90
0.6 of the way from Γ to V_2: -0.35 -0.33 -0.30 -0.24 -0.23 -0.17 -0.15 -0.06 3.15 3.18 3.18 3.27 3.30 3.35 3.83 3.91
0.8 of the way from Γ to V_2: -0.35 -0.31 -0.28 -0.24 -0.21 -0.17 -0.16 -0.09 3.15 3.18 3.18 3.27 3.31 3.35 3.84 3.89
The bands nearest the valence top, in eV from it, for the down spin:
Γ: -0.49 -0.45 -0.42 -0.34 -0.27 -0.23 -0.12 0.00 1.06 1.07 1.09 1.11 1.13 1.16 1.67 1.73
X: -0.40 -0.38 -0.37 -0.34 -0.30 -0.22 -0.18 -0.06 1.06 1.07 1.09 1.10 1.14 1.16 1.64 1.77
Y: -0.44 -0.41 -0.39 -0.34 -0.30 -0.23 -0.14 -0.08 1.06 1.07 1.09 1.11 1.13 1.16 1.68 1.74
Z: -0.42 -0.34 -0.32 -0.27 -0.20 -0.19 -0.15 -0.02 1.09 1.13 1.15 1.16 1.18 1.20 1.70 1.71
R_2: -0.41 -0.40 -0.37 -0.30 -0.20 -0.17 -0.10 0.01 1.07 1.10 1.15 1.17 1.19 1.20 1.62 1.74
T_2: -0.42 -0.36 -0.31 -0.30 -0.20 -0.19 -0.14 0.06 1.08 1.11 1.15 1.16 1.18 1.20 1.69 1.74
U_2: -0.42 -0.42 -0.36 -0.31 -0.24 -0.16 -0.13 -0.06 1.08 1.11 1.15 1.18 1.19 1.20 1.62 1.73
V_2: -0.47 -0.39 -0.38 -0.34 -0.27 -0.22 -0.16 -0.10 1.06 1.07 1.09 1.10 1.14 1.16 1.65 1.77
0.2 of the way from Γ to X: -0.48 -0.44 -0.41 -0.34 -0.27 -0.23 -0.13 0.00 1.06 1.07 1.09 1.10 1.13 1.16 1.66 1.74
0.4 of the way from Γ to X: -0.47 -0.42 -0.39 -0.33 -0.28 -0.24 -0.14 -0.02 1.06 1.07 1.09 1.10 1.14 1.16 1.66 1.75
0.6 of the way from Γ to X: -0.46 -0.41 -0.36 -0.33 -0.29 -0.23 -0.16 -0.03 1.06 1.07 1.09 1.10 1.14 1.16 1.65 1.76
0.8 of the way from Γ to X: -0.42 -0.39 -0.35 -0.34 -0.30 -0.23 -0.17 -0.05 1.06 1.07 1.09 1.10 1.14 1.16 1.64 1.76
0.2 of the way from Y to Γ: -0.45 -0.42 -0.37 -0.34 -0.30 -0.24 -0.14 -0.07 1.06 1.07 1.09 1.11 1.13 1.16 1.68 1.74
0.4 of the way from Y to Γ: -0.45 -0.43 -0.36 -0.34 -0.28 -0.26 -0.13 -0.04 1.06 1.07 1.09 1.11 1.13 1.16 1.67 1.74
0.6 of the way from Y to Γ: -0.46 -0.43 -0.39 -0.34 -0.28 -0.25 -0.13 -0.02 1.06 1.07 1.09 1.11 1.13 1.16 1.67 1.74
0.8 of the way from Y to Γ: -0.48 -0.44 -0.41 -0.34 -0.27 -0.24 -0.12 -0.01 1.06 1.07 1.09 1.11 1.13 1.16 1.67 1.73
0.2 of the way from Γ to Z: -0.47 -0.43 -0.39 -0.35 -0.26 -0.23 -0.13 -0.01 1.06 1.08 1.10 1.11 1.14 1.16 1.67 1.73
0.4 of the way from Γ to Z: -0.42 -0.41 -0.39 -0.37 -0.24 -0.19 -0.15 -0.04 1.08 1.10 1.11 1.13 1.15 1.17 1.69 1.74
0.6 of the way from Γ to Z: -0.41 -0.39 -0.36 -0.32 -0.21 -0.18 -0.13 -0.07 1.09 1.12 1.13 1.15 1.16 1.18 1.70 1.74
0.8 of the way from Γ to Z: -0.40 -0.37 -0.33 -0.28 -0.21 -0.18 -0.15 -0.04 1.09 1.13 1.15 1.16 1.18 1.20 1.70 1.72
0.2 of the way from R_2 to Γ: -0.42 -0.40 -0.37 -0.27 -0.22 -0.19 -0.13 -0.02 1.08 1.11 1.14 1.16 1.18 1.19 1.65 1.73
0.4 of the way from R_2 to Γ: -0.42 -0.39 -0.37 -0.27 -0.24 -0.18 -0.16 -0.09 1.09 1.11 1.13 1.14 1.17 1.18 1.70 1.72
0.6 of the way from R_2 to Γ: -0.43 -0.40 -0.37 -0.34 -0.28 -0.17 -0.15 -0.08 1.08 1.10 1.11 1.12 1.16 1.16 1.68 1.74
0.8 of the way from R_2 to Γ: -0.45 -0.42 -0.39 -0.34 -0.27 -0.23 -0.13 -0.02 1.06 1.08 1.10 1.11 1.14 1.16 1.67 1.74
0.2 of the way from Γ to T_2: -0.46 -0.43 -0.39 -0.35 -0.26 -0.24 -0.13 -0.02 1.06 1.08 1.10 1.11 1.14 1.16 1.67 1.73
0.4 of the way from Γ to T_2: -0.42 -0.41 -0.36 -0.35 -0.27 -0.20 -0.15 -0.06 1.08 1.10 1.12 1.13 1.15 1.16 1.69 1.74
0.6 of the way from Γ to T_2: -0.43 -0.38 -0.34 -0.30 -0.26 -0.20 -0.12 -0.07 1.08 1.12 1.13 1.15 1.16 1.18 1.70 1.74
0.8 of the way from Γ to T_2: -0.43 -0.37 -0.31 -0.30 -0.22 -0.19 -0.14 0.01 1.08 1.12 1.14 1.16 1.17 1.19 1.70 1.73
0.2 of the way from U_2 to Γ: -0.42 -0.40 -0.36 -0.27 -0.25 -0.17 -0.15 -0.07 1.08 1.11 1.14 1.17 1.18 1.19 1.65 1.73
0.4 of the way from U_2 to Γ: -0.42 -0.39 -0.38 -0.29 -0.23 -0.18 -0.13 -0.11 1.09 1.11 1.13 1.15 1.17 1.18 1.69 1.73
0.6 of the way from U_2 to Γ: -0.43 -0.41 -0.38 -0.34 -0.25 -0.18 -0.16 -0.06 1.08 1.10 1.11 1.12 1.16 1.17 1.68 1.74
0.8 of the way from U_2 to Γ: -0.45 -0.44 -0.40 -0.34 -0.26 -0.23 -0.14 -0.01 1.06 1.08 1.09 1.11 1.14 1.16 1.67 1.74
0.2 of the way from Γ to V_2: -0.49 -0.42 -0.41 -0.34 -0.28 -0.24 -0.13 -0.01 1.06 1.07 1.09 1.11 1.13 1.16 1.67 1.74
0.4 of the way from Γ to V_2: -0.47 -0.41 -0.38 -0.34 -0.29 -0.25 -0.15 -0.03 1.06 1.07 1.09 1.11 1.14 1.16 1.66 1.75
0.6 of the way from Γ to V_2: -0.46 -0.40 -0.36 -0.33 -0.30 -0.26 -0.16 -0.05 1.06 1.07 1.09 1.10 1.14 1.16 1.66 1.76
0.8 of the way from Γ to V_2: -0.46 -0.40 -0.37 -0.34 -0.28 -0.24 -0.16 -0.09 1.06 1.07 1.09 1.10 1.14 1.16 1.65 1.77
The density of states per eV and atom, smeared by 0.1 eV, against the energy in eV from the valence top. An orbital's share counts only what lies in the atoms' spheres. Energies with no states are left out. Columns: total, Br p, Br d, Sc d, Fe d, Cl p, Tl s, Tl p, up, down.
-5.4: 0.06 0.01 0.00 0.00 0.03 0.00 0.01 0.00 0.06 0.00
-5.2: 0.50 0.05 0.00 0.00 0.26 0.00 0.05 0.00 0.49 0.02
-5.0: 0.77 0.08 0.00 0.00 0.32 0.01 0.12 0.00 0.56 0.21
-4.8: 0.78 0.09 0.00 0.00 0.09 0.01 0.24 0.00 0.40 0.38
-4.6: 0.75 0.09 0.00 0.00 0.07 0.01 0.25 0.00 0.38 0.37
-4.4: 0.64 0.08 0.00 0.00 0.04 0.01 0.22 0.00 0.36 0.28
-4.2: 0.53 0.08 0.00 0.00 0.02 0.01 0.18 0.00 0.30 0.22
-4.0: 0.46 0.08 0.00 0.00 0.01 0.01 0.14 0.00 0.26 0.21
-3.8: 0.26 0.06 0.00 0.00 0.00 0.01 0.07 0.00 0.11 0.15
-3.6: 0.17 0.03 0.00 0.00 0.00 0.02 0.02 0.00 0.08 0.09
-3.4: 0.21 0.06 0.00 0.00 0.00 0.02 0.01 0.00 0.11 0.10
-3.2: 0.51 0.17 0.00 0.00 0.00 0.04 0.01 0.01 0.27 0.24
-3.0: 1.02 0.33 0.00 0.01 0.01 0.10 0.02 0.01 0.48 0.53
-2.8: 0.99 0.32 0.00 0.01 0.02 0.09 0.02 0.01 0.44 0.55
-2.6: 1.05 0.39 0.00 0.01 0.04 0.07 0.03 0.01 0.44 0.61
-2.4: 1.04 0.41 0.00 0.02 0.04 0.05 0.03 0.01 0.48 0.56
-2.2: 0.91 0.34 0.00 0.02 0.02 0.06 0.04 0.01 0.43 0.48
-2.0: 0.84 0.32 0.00 0.01 0.01 0.07 0.03 0.01 0.43 0.41
-1.8: 0.95 0.39 0.00 0.01 0.01 0.07 0.03 0.01 0.49 0.46
-1.6: 1.15 0.48 0.00 0.00 0.01 0.09 0.04 0.02 0.60 0.55
-1.4: 1.28 0.60 0.00 0.00 0.01 0.07 0.05 0.02 0.67 0.61
-1.2: 1.43 0.73 0.00 0.00 0.01 0.05 0.06 0.01 0.73 0.70
-1.0: 1.44 0.78 0.00 0.00 0.01 0.03 0.06 0.01 0.73 0.71
-0.8: 1.24 0.68 0.00 0.00 0.01 0.02 0.07 0.01 0.62 0.62
-0.6: 0.96 0.51 0.00 0.00 0.03 0.01 0.09 0.01 0.51 0.45
-0.4: 0.90 0.43 0.00 0.00 0.02 0.01 0.14 0.01 0.45 0.44
-0.2: 0.80 0.38 0.00 0.00 0.02 0.01 0.16 0.00 0.45 0.34
0.0: 0.25 0.12 0.00 0.00 0.00 0.00 0.06 0.00 0.14 0.11
0.2: 0.01 0.00 0.00 0.00 0.00 0.00 0.00 0.00 0.00 0.00
1.0: 0.23 0.02 0.00 0.00 0.18 0.00 0.00 0.00 0.00 0.23
1.2: 0.37 0.03 0.00 0.00 0.29 0.00 0.00 0.00 0.00 0.37
1.4: 0.02 0.00 0.00 0.00 0.02 0.00 0.00 0.00 0.00 0.02
1.6: 0.10 0.02 0.00 0.00 0.06 0.00 0.00 0.00 0.00 0.10
1.8: 0.23 0.04 0.00 0.00 0.14 0.00 0.00 0.00 0.00 0.23
2.0: 0.08 0.02 0.00 0.00 0.05 0.00 0.00 0.00 0.00 0.08
3.0: 0.12 0.01 0.00 0.07 0.00 0.00 0.00 0.00 0.06 0.06
3.2: 0.73 0.03 0.01 0.43 0.00 0.00 0.00 0.02 0.37 0.36
3.4: 0.40 0.01 0.00 0.24 0.00 0.01 0.00 0.01 0.20 0.20
3.6: 0.15 0.01 0.00 0.02 0.00 0.00 0.00 0.03 0.08 0.06
3.8: 0.38 0.02 0.01 0.04 0.00 0.00 0.00 0.08 0.20 0.18
4.0: 0.58 0.03 0.01 0.07 0.00 0.00 0.00 0.12 0.30 0.28
4.2: 0.66 0.04 0.01 0.09 0.00 0.00 0.00 0.14 0.33 0.33
4.4: 0.63 0.05 0.01 0.07 0.00 0.00 0.00 0.13 0.32 0.31
4.6: 0.66 0.05 0.01 0.07 0.00 0.01 0.00 0.15 0.34 0.33
4.8: 0.73 0.05 0.01 0.08 0.00 0.01 0.00 0.17 0.37 0.36
5.0: 0.74 0.06 0.01 0.05 0.00 0.01 0.01 0.18 0.37 0.37
5.2: 0.70 0.06 0.01 0.03 0.00 0.01 0.00 0.18 0.35 0.36
5.4: 0.68 0.06 0.02 0.02 0.00 0.01 0.00 0.19 0.34 0.34
5.6: 0.71 0.06 0.02 0.03 0.00 0.01 0.00 0.20 0.36 0.36
5.8: 0.69 0.05 0.02 0.03 0.00 0.01 0.00 0.20 0.34 0.35
6.0: 0.71 0.06 0.02 0.01 0.00 0.01 0.00 0.22 0.37 0.35
6.2: 0.73 0.07 0.02 0.01 0.00 0.01 0.00 0.22 0.37 0.36
6.4: 0.73 0.07 0.02 0.01 0.00 0.01 0.00 0.23 0.38 0.35
6.6: 0.66 0.07 0.01 0.01 0.00 0.01 0.00 0.21 0.34 0.33
6.8: 0.52 0.06 0.01 0.00 0.00 0.00 0.00 0.16 0.27 0.26
7.0: 0.33 0.04 0.01 0.00 0.00 0.00 0.00 0.10 0.18 0.15
7.2: 0.13 0.02 0.01 0.00 0.00 0.00 0.00 0.03 0.04 0.09
7.4: 0.10 0.01 0.01 0.00 0.00 0.00 0.00 0.01 0.01 0.09
7.6: 0.10 0.01 0.01 0.00 0.00 0.00 0.00 0.01 0.04 0.06
7.8: 0.17 0.01 0.01 0.00 0.00 0.00 0.00 0.01 0.10 0.07
8.0: 0.28 0.02 0.02 0.00 0.00 0.00 0.00 0.02 0.16 0.12
8.2: 0.39 0.02 0.03 0.00 0.00 0.00 0.00 0.02 0.20 0.18
8.4: 0.45 0.02 0.04 0.00 0.00 0.00 0.00 0.02 0.25 0.20
8.6: 0.58 0.03 0.05 0.00 0.00 0.00 0.00 0.02 0.31 0.27
8.8: 0.62 0.03 0.06 0.00 0.00 0.00 0.00 0.02 0.31 0.30
9.0: 0.71 0.04 0.07 0.01 0.00 0.00 0.00 0.02 0.34 0.36
9.2: 0.73 0.04 0.07 0.01 0.00 0.00 0.00 0.02 0.36 0.37
9.4: 0.76 0.04 0.07 0.01 0.00 0.00 0.01 0.02 0.39 0.37
9.6: 0.76 0.04 0.07 0.01 0.00 0.01 0.01 0.02 0.38 0.38
9.8: 0.72 0.04 0.07 0.01 0.00 0.00 0.01 0.02 0.36 0.36
10.0: 0.78 0.04 0.08 0.01 0.00 0.01 0.01 0.02 0.38 0.40
10.2: 0.77 0.04 0.08 0.01 0.00 0.00 0.01 0.02 0.37 0.39
10.4: 0.74 0.03 0.08 0.01 0.00 0.00 0.01 0.02 0.37 0.38
10.6: 0.68 0.03 0.07 0.01 0.00 0.00 0.01 0.02 0.33 0.35

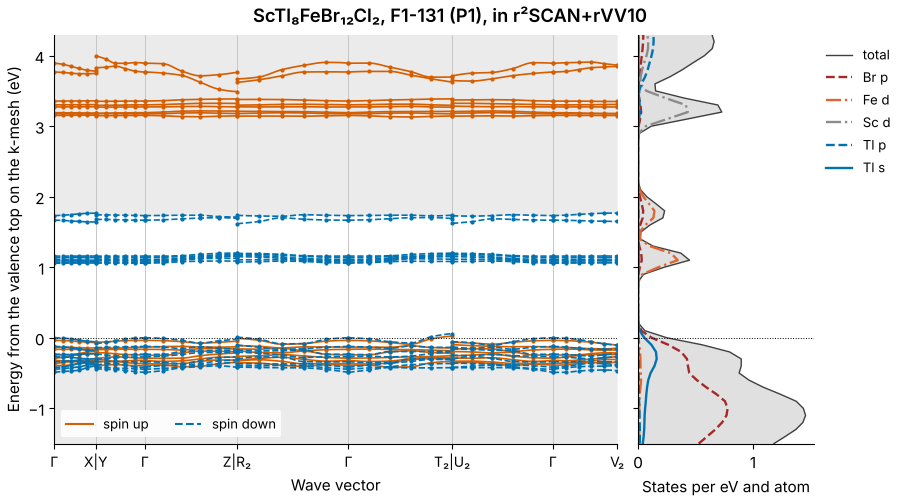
Bands and density of states of F1-131, in its cell of 48 atoms. The gap is 1.06 eV on the k-mesh, which misses an edge, and 1.00 eV along this path. On the mesh the valence top has most weight on Br p, and the conduction bottom on Fe d. Dots are calculated levels and lines join them in order of energy; only 16 bands round the valence top were kept for each spin, and any others lie in the grey areas.

F1-1970, an ordering of polymorph F1, has 48 atoms in the cell that was calculated.
Its relaxation, from the learned potential's structure, with the volume in Å³/atom, the pressure in GPa, the largest force in eV/Å and the energy in meV/atom above the last step's:
30.982 +0.51 0.837 +12.45
31.606 -0.05 0.826 +14.45
31.120 +0.49 0.689 +6.56
31.303 +0.27 0.985 +3.34
31.532 0.00 0.357 +1.16
31.413 -0.02 0.336 +0.38
31.360 0.00 0.146 +0.10
31.377 +0.04 0.073 +0.01
31.415 +0.04 0.020 0.00
Relaxed:
P1; a 7.165, b 13.296, c 15.831, α 89.7, β 90.0, γ 89.2
Sc 0.184 0.253 0.473
Sc 0.195 0.250 0.018
Tl 0.685 0.406 0.541
Tl 0.273 0.952 0.550
Tl 0.265 0.955 0.932
Tl 0.698 0.400 0.944
Tl 0.306 0.602 0.042
Tl 0.731 0.041 0.053
Tl 0.750 0.041 0.435
Tl 0.299 0.609 0.445
Tl 0.729 0.102 0.736
Tl 0.952 0.548 0.744
Tl 0.270 0.897 0.239
Tl 0.041 0.458 0.244
Tl 0.446 0.797 0.743
Tl 0.241 0.263 0.744
Tl 0.548 0.201 0.244
Tl 0.758 0.732 0.248
Fe 0.809 0.746 0.971
Fe 0.807 0.742 0.512
Br 0.531 0.806 0.058
Br 0.010 0.844 0.075
Br 0.483 0.191 0.559
Br 0.149 0.413 0.573
Br 0.741 0.902 0.608
Br 0.742 0.901 0.875
Br 0.158 0.412 0.915
Br 0.848 0.592 0.069
Br 0.249 0.095 0.373
Br 0.101 0.715 0.883
Br 0.480 0.190 0.923
Br 0.383 0.371 0.119
Br 0.881 0.290 0.381
Br 0.019 0.837 0.409
Br 0.097 0.716 0.605
Br 0.985 0.154 0.909
Br 0.621 0.634 0.874
Br 0.891 0.284 0.109
Br 0.375 0.373 0.369
Br 0.618 0.635 0.614
Br 0.702 0.970 0.245
Br 0.308 0.654 0.244
Br 0.284 0.023 0.740
Br 0.695 0.349 0.741
Cl 0.998 0.155 0.572
Cl 0.267 0.100 0.107
Cl 0.850 0.598 0.426
Cl 0.548 0.799 0.432
Sc has 6 Br/Cl at 2.45–2.71 Å; Tl has 6 to 9 Br/Cl at 3.12–3.88 Å (uncounted ones from 3.69); Fe has 6 Br/Cl at 2.36–2.65 Å.
By those neighbours, no two Sc share an anion; the Tl polyhedra share corners, edges and faces with one another and form a three-dimensional network; no two Fe share an anion. All the bonds between cations and anions together form a three-dimensional network.

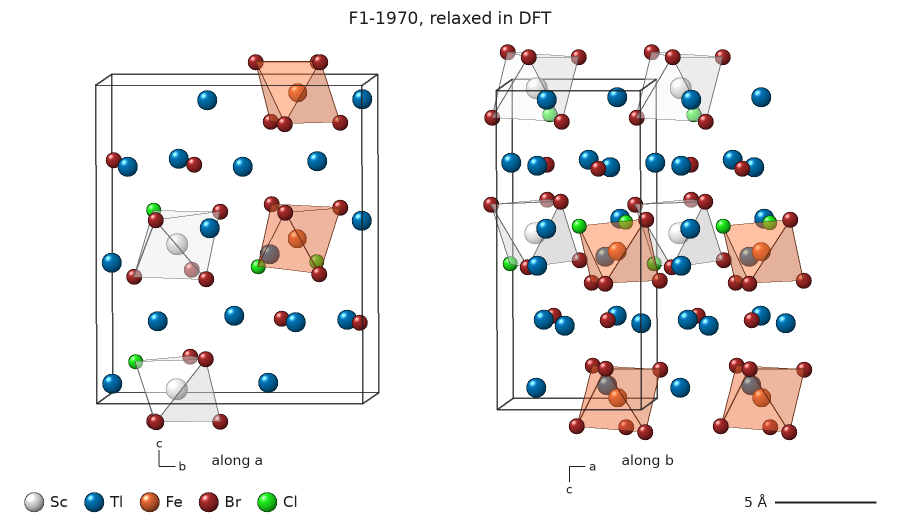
F1-1970, relaxed in DFT, seen along a (left) and along b (right), with its conventional cell outlined. Polyhedra are drawn round Sc and Fe, and the bonds of Tl are left out.

Volume 31.42 Å³/atom. Energy +5.4 meV/atom above DFT's lowest, where the learned potential had +5.5 above its own lowest of these.
On the final k-mesh, 3×2×2, the largest force is 0.028 eV/Å.
The gap is 1.06 eV, and direct.
The valence top lies at k = (0.000, 0.000, 0.000) in the calculated cell's axes in the down spin, and is, by the weights at the k-mesh's own edge, 67% Br p and 30% Tl s. Its inverse masses along x, y and z are 0.34, 0.69 and 0.72 per electron mass.
The conduction bottom lies at k = (0.000, 0.000, 0.000) in the calculated cell's axes in the down spin, and is, by the weights at the k-mesh's own edge, 92% Fe d and 5% Br p. Its inverse masses along x, y and z are 0.19, 0.01 and 0.13 per electron mass.
The net moment's size is 10.00 μB for the 48 atoms, with Br 0.00 to 0.12, Cl 0.00 to 0.08 and Fe 3.88 to 3.91 in the atoms' spheres.
The relaxation and the bands in r²SCAN+rVV10 took 8651 s on 60 CPU cores (AMD EPYC).
The density of states per eV and atom, smeared by 0.1 eV, against the energy in eV from the valence top. An orbital's share counts only what lies in the atoms' spheres. Energies with no states are left out. Columns: total, Br p, Cl p, Fe d, Sc d, Tl s, Tl p, up, down.
-5.4: 0.13 0.01 0.00 0.07 0.00 0.01 0.00 0.13 0.00
-5.2: 0.56 0.04 0.01 0.32 0.00 0.04 0.00 0.55 0.01
-5.0: 0.63 0.06 0.01 0.24 0.00 0.11 0.00 0.44 0.19
-4.8: 0.75 0.09 0.01 0.07 0.00 0.24 0.00 0.37 0.38
-4.6: 0.74 0.09 0.01 0.06 0.00 0.25 0.00 0.37 0.37
-4.4: 0.66 0.08 0.01 0.04 0.00 0.23 0.00 0.36 0.29
-4.2: 0.54 0.07 0.01 0.02 0.00 0.19 0.00 0.31 0.23
-4.0: 0.48 0.07 0.01 0.01 0.00 0.15 0.00 0.26 0.22
-3.8: 0.25 0.05 0.01 0.00 0.00 0.07 0.00 0.11 0.14
-3.6: 0.10 0.02 0.01 0.00 0.00 0.01 0.00 0.04 0.06
-3.4: 0.29 0.08 0.03 0.00 0.00 0.01 0.00 0.15 0.14
-3.2: 0.53 0.16 0.06 0.01 0.00 0.02 0.01 0.27 0.27
-3.0: 0.84 0.29 0.06 0.02 0.01 0.02 0.01 0.38 0.46
-2.8: 1.00 0.35 0.07 0.02 0.01 0.02 0.01 0.43 0.57
-2.6: 1.09 0.40 0.07 0.04 0.02 0.03 0.01 0.49 0.61
-2.4: 1.03 0.41 0.05 0.04 0.02 0.03 0.01 0.48 0.55
-2.2: 0.87 0.35 0.04 0.02 0.02 0.03 0.01 0.41 0.45
-2.0: 0.88 0.35 0.06 0.01 0.01 0.03 0.01 0.46 0.42
-1.8: 1.01 0.42 0.06 0.01 0.01 0.03 0.01 0.53 0.47
-1.6: 1.10 0.48 0.07 0.01 0.00 0.04 0.01 0.57 0.53
-1.4: 1.27 0.60 0.07 0.01 0.00 0.04 0.02 0.67 0.61
-1.2: 1.46 0.73 0.06 0.01 0.00 0.05 0.02 0.74 0.72
-1.0: 1.54 0.82 0.05 0.01 0.00 0.06 0.01 0.78 0.77
-0.8: 1.28 0.69 0.03 0.02 0.00 0.07 0.01 0.63 0.64
-0.6: 0.92 0.47 0.02 0.03 0.00 0.09 0.01 0.50 0.42
-0.4: 0.83 0.40 0.01 0.02 0.00 0.14 0.01 0.42 0.41
-0.2: 0.82 0.38 0.01 0.02 0.00 0.16 0.00 0.45 0.37
0.0: 0.28 0.13 0.00 0.00 0.00 0.06 0.00 0.15 0.12
0.2: 0.01 0.00 0.00 0.00 0.00 0.00 0.00 0.00 0.00
1.0: 0.22 0.01 0.00 0.17 0.00 0.00 0.00 0.00 0.22
1.2: 0.38 0.02 0.00 0.30 0.00 0.00 0.00 0.00 0.38
1.4: 0.02 0.00 0.00 0.02 0.00 0.00 0.00 0.00 0.02
1.6: 0.07 0.01 0.00 0.04 0.00 0.00 0.00 0.00 0.07
1.8: 0.25 0.04 0.00 0.15 0.00 0.00 0.00 0.00 0.25
2.0: 0.09 0.02 0.00 0.06 0.00 0.00 0.00 0.00 0.09
3.0: 0.12 0.00 0.00 0.00 0.07 0.00 0.00 0.06 0.06
3.2: 0.90 0.03 0.01 0.00 0.54 0.00 0.02 0.45 0.45
3.4: 0.24 0.01 0.00 0.00 0.14 0.00 0.01 0.12 0.12
3.6: 0.12 0.01 0.00 0.00 0.01 0.00 0.03 0.07 0.05
3.8: 0.39 0.02 0.00 0.00 0.04 0.00 0.08 0.20 0.19
4.0: 0.58 0.03 0.00 0.00 0.08 0.00 0.12 0.29 0.29
4.2: 0.63 0.04 0.00 0.00 0.09 0.00 0.13 0.32 0.31
4.4: 0.66 0.05 0.01 0.00 0.08 0.00 0.14 0.34 0.33
4.6: 0.70 0.05 0.01 0.00 0.09 0.00 0.15 0.36 0.34
4.8: 0.73 0.06 0.01 0.00 0.07 0.00 0.17 0.36 0.37
5.0: 0.73 0.06 0.01 0.00 0.04 0.01 0.18 0.37 0.36
5.2: 0.69 0.06 0.01 0.00 0.02 0.00 0.18 0.34 0.35
5.4: 0.68 0.06 0.01 0.00 0.02 0.00 0.19 0.34 0.34
5.6: 0.72 0.06 0.01 0.00 0.02 0.00 0.20 0.36 0.36
5.8: 0.68 0.06 0.01 0.00 0.02 0.00 0.20 0.33 0.35

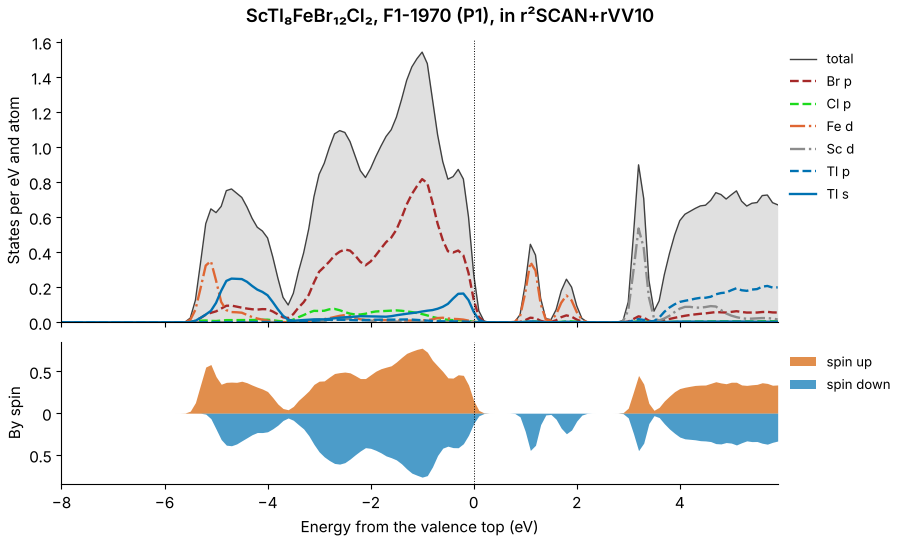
Density of states of F1-1970, smeared by 0.1 eV. The gap on the k-mesh is 1.06 eV. The valence top has most weight on Br p, and the conduction bottom on Fe d. No bands along a path were calculated for this cell of 48 atoms.

F1-833, an ordering of polymorph F1, has 48 atoms in the cell that was calculated.
Its relaxation, from the learned potential's structure, with the volume in Å³/atom, the pressure in GPa, the largest force in eV/Å and the energy in meV/atom above the last step's:
30.902 +0.44 0.106 +0.78
31.524 +0.06 0.102 +0.56
31.298 +0.01 0.016 0.00
Relaxed:
P1; a 7.133, b 13.339, c 15.791, α 89.9, β 89.8, γ 89.1
Sc 0.191 0.255 0.471
Sc 0.824 0.744 0.517
Tl 0.687 0.405 0.545
Tl 0.254 0.952 0.554
Tl 0.266 0.959 0.937
Tl 0.693 0.399 0.945
Tl 0.306 0.601 0.041
Tl 0.743 0.043 0.054
Tl 0.741 0.040 0.435
Tl 0.318 0.600 0.445
Tl 0.712 0.105 0.748
Tl 0.953 0.551 0.742
Tl 0.271 0.893 0.247
Tl 0.039 0.451 0.238
Tl 0.444 0.792 0.739
Tl 0.236 0.262 0.747
Tl 0.558 0.202 0.238
Tl 0.761 0.735 0.243
Fe 0.808 0.746 0.971
Fe 0.181 0.257 0.017
Br 0.528 0.805 0.060
Br 0.987 0.156 0.582
Br 0.010 0.842 0.076
Br 0.481 0.192 0.562
Br 0.156 0.414 0.573
Br 0.755 0.902 0.617
Br 0.737 0.901 0.877
Br 0.153 0.411 0.916
Br 0.846 0.591 0.069
Br 0.240 0.102 0.114
Br 0.264 0.094 0.375
Br 0.854 0.586 0.413
Br 0.102 0.716 0.883
Br 0.467 0.194 0.931
Br 0.377 0.367 0.113
Br 0.884 0.285 0.381
Br 0.985 0.160 0.910
Br 0.623 0.634 0.873
Br 0.526 0.810 0.427
Br 0.380 0.370 0.366
Br 0.712 0.973 0.244
Br 0.300 0.648 0.244
Br 0.286 0.019 0.745
Br 0.697 0.354 0.744
Cl 0.011 0.841 0.414
Cl 0.111 0.710 0.600
Cl 0.907 0.291 0.096
Cl 0.636 0.636 0.613
Sc has 6 Br/Cl at 2.46–2.69 Å; Tl has 7 to 9 Br/Cl at 3.13–3.82 Å (uncounted ones from 3.59); Fe has 6 Br/Cl at 2.35–2.61 Å.
By those neighbours, no two Sc share an anion; the Tl polyhedra share corners, edges and faces with one another and form a three-dimensional network; no two Fe share an anion. All the bonds between cations and anions together form a three-dimensional network.

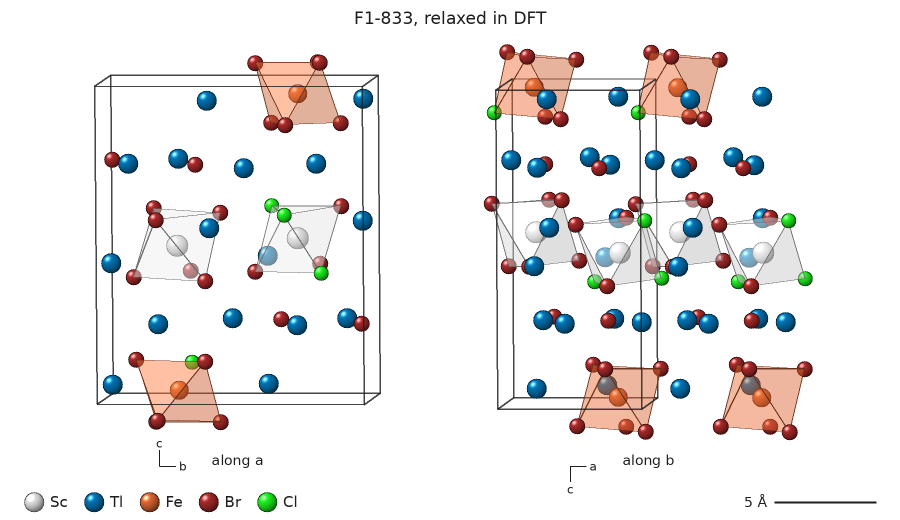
F1-833, relaxed in DFT, seen along a (left) and along b (right), with its conventional cell outlined. Polyhedra are drawn round Sc and Fe, and the bonds of Tl are left out.

Volume 31.30 Å³/atom. Energy +3.3 meV/atom above DFT's lowest, where the learned potential had +3.5 above its own lowest of these.
On the final k-mesh, 3×2×2, the largest force is 0.029 eV/Å.
The gap is 1.00 eV, and direct to within 0.005 eV.
The valence top lies at k = (0.000, 0.000, 0.000) in the calculated cell's axes in the down spin, and is, by the weights at the k-mesh's own edge, 65% Br p and 32% Tl s. Its inverse masses along x, y and z are 0.38, 0.76 and 0.49 per electron mass.
The conduction bottom lies at k = (0.000, 0.000, 0.500) in the calculated cell's axes in the down spin, and is, by the weights at the k-mesh's own edge, 94% Fe d and 4% Br p. Its inverse masses along x, y and z are 0.32, 0.36 and 0.01 per electron mass.
The net moment's size is 10.00 μB for the 48 atoms, with Cl 0.00 to 0.09, Fe 3.88 to 3.89 and Br 0.00 to 0.12 in the atoms' spheres.
The relaxation and the bands in r²SCAN+rVV10 took 101.43 CPU core-hours.
The density of states per eV and atom, smeared by 0.1 eV, against the energy in eV from the valence top. An orbital's share counts only what lies in the atoms' spheres. Energies with no states are left out. Columns: total, Cl p, Sc d, Fe d, Br p, Tl s, Tl p, up, down.
-5.4: 0.12 0.00 0.00 0.06 0.01 0.01 0.00 0.12 0.00
-5.2: 0.56 0.01 0.00 0.31 0.05 0.05 0.00 0.54 0.02
-5.0: 0.71 0.01 0.00 0.27 0.07 0.13 0.00 0.49 0.22
-4.8: 0.73 0.01 0.00 0.07 0.09 0.23 0.00 0.35 0.38
-4.6: 0.76 0.01 0.00 0.06 0.09 0.26 0.00 0.40 0.37
-4.4: 0.63 0.01 0.00 0.04 0.08 0.22 0.00 0.35 0.28
-4.2: 0.53 0.01 0.00 0.02 0.08 0.18 0.00 0.31 0.22
-4.0: 0.48 0.01 0.00 0.01 0.08 0.15 0.00 0.26 0.23
-3.8: 0.23 0.01 0.00 0.00 0.04 0.06 0.00 0.09 0.14
-3.6: 0.10 0.01 0.00 0.00 0.02 0.01 0.00 0.05 0.06
-3.4: 0.29 0.03 0.00 0.00 0.08 0.01 0.00 0.15 0.14
-3.2: 0.57 0.05 0.00 0.01 0.19 0.01 0.01 0.30 0.27
-3.0: 0.95 0.09 0.01 0.01 0.31 0.02 0.01 0.44 0.51
-2.8: 0.99 0.09 0.01 0.02 0.33 0.02 0.01 0.43 0.57
-2.6: 1.02 0.06 0.01 0.04 0.38 0.02 0.01 0.43 0.59
-2.4: 1.07 0.05 0.02 0.04 0.42 0.03 0.01 0.51 0.56
-2.2: 0.87 0.05 0.02 0.02 0.34 0.04 0.01 0.42 0.45
-2.0: 0.90 0.06 0.01 0.01 0.35 0.04 0.01 0.46 0.43
-1.8: 0.96 0.07 0.01 0.01 0.39 0.03 0.01 0.49 0.47
-1.6: 1.10 0.07 0.00 0.01 0.48 0.04 0.01 0.57 0.54
-1.4: 1.30 0.06 0.00 0.01 0.62 0.05 0.02 0.69 0.61
-1.2: 1.47 0.05 0.00 0.01 0.75 0.06 0.01 0.76 0.71
-1.0: 1.46 0.03 0.00 0.01 0.78 0.06 0.01 0.73 0.73
-0.8: 1.23 0.02 0.00 0.02 0.67 0.07 0.01 0.61 0.61
-0.6: 0.94 0.01 0.00 0.02 0.49 0.09 0.01 0.49 0.44
-0.4: 0.92 0.01 0.00 0.02 0.44 0.15 0.01 0.48 0.44
-0.2: 0.78 0.01 0.00 0.01 0.36 0.16 0.00 0.43 0.34
0.0: 0.21 0.00 0.00 0.00 0.10 0.05 0.00 0.11 0.10
0.2: 0.01 0.00 0.00 0.00 0.00 0.00 0.00 0.00 0.00
0.8: 0.01 0.00 0.00 0.01 0.00 0.00 0.00 0.00 0.01
1.0: 0.28 0.00 0.00 0.22 0.02 0.00 0.00 0.00 0.28
1.2: 0.32 0.00 0.00 0.25 0.02 0.00 0.00 0.00 0.32
1.4: 0.02 0.00 0.00 0.01 0.00 0.00 0.00 0.00 0.02
1.6: 0.12 0.00 0.00 0.08 0.02 0.00 0.00 0.00 0.12
1.8: 0.23 0.00 0.00 0.14 0.04 0.00 0.00 0.00 0.23
2.0: 0.06 0.00 0.00 0.04 0.01 0.00 0.00 0.00 0.06
3.0: 0.16 0.00 0.10 0.00 0.01 0.00 0.00 0.08 0.08
3.2: 0.79 0.01 0.47 0.00 0.03 0.00 0.02 0.39 0.39
3.4: 0.30 0.00 0.18 0.00 0.01 0.00 0.01 0.15 0.15
3.6: 0.17 0.00 0.02 0.00 0.01 0.00 0.04 0.09 0.08
3.8: 0.39 0.00 0.04 0.00 0.02 0.00 0.08 0.20 0.18
4.0: 0.57 0.00 0.07 0.00 0.03 0.00 0.12 0.29 0.28
4.2: 0.69 0.00 0.10 0.00 0.05 0.00 0.14 0.35 0.34
4.4: 0.64 0.00 0.08 0.00 0.05 0.00 0.13 0.32 0.31
4.6: 0.68 0.01 0.07 0.00 0.05 0.00 0.15 0.35 0.33
4.8: 0.71 0.01 0.06 0.00 0.05 0.00 0.16 0.36 0.36
5.0: 0.74 0.01 0.05 0.00 0.06 0.01 0.18 0.37 0.37
5.2: 0.69 0.01 0.03 0.00 0.06 0.00 0.18 0.34 0.35
5.4: 0.65 0.01 0.02 0.00 0.05 0.00 0.18 0.33 0.31
5.6: 0.76 0.01 0.03 0.00 0.06 0.00 0.21 0.38 0.38
5.8: 0.66 0.01 0.02 0.00 0.05 0.00 0.19 0.32 0.34
6.0: 0.68 0.01 0.01 0.00 0.06 0.00 0.21 0.34 0.34

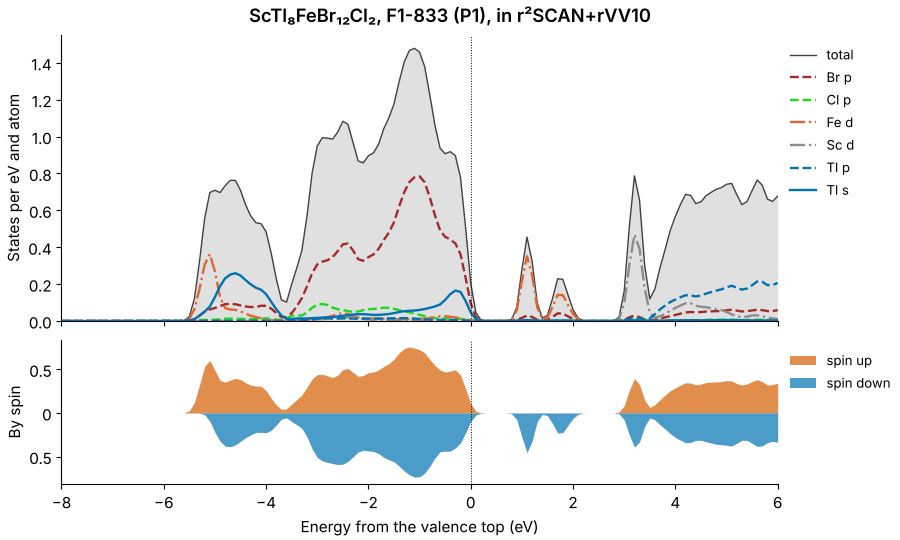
Density of states of F1-833, smeared by 0.1 eV. The gap on the k-mesh is 1.00 eV. The valence top has most weight on Br p, and the conduction bottom on Fe d. No bands along a path were calculated for this cell of 48 atoms.

F1-SQS, a special quasirandom structure of polymorph F1, has 48 atoms in the cell that was calculated.
Relaxed:
P1; a 7.210, b 13.247, c 15.817, α 90.3, β 90.5, γ 90.9
Sc 0.195 0.744 0.985
Sc 0.802 0.254 0.481
Tl 0.699 0.605 0.461
Tl 0.269 0.042 0.450
Tl 0.266 0.046 0.068
Tl 0.698 0.601 0.058
Tl 0.304 0.394 0.956
Tl 0.741 0.957 0.947
Tl 0.720 0.954 0.563
Tl 0.290 0.402 0.551
Tl 0.728 0.901 0.259
Tl 0.951 0.456 0.257
Tl 0.284 0.104 0.755
Tl 0.041 0.544 0.754
Tl 0.451 0.202 0.254
Tl 0.243 0.733 0.265
Tl 0.557 0.795 0.756
Tl 0.769 0.264 0.754
Fe 0.813 0.256 0.028
Fe 0.194 0.743 0.527
Br 0.536 0.192 0.939
Br 0.987 0.845 0.425
Br 0.016 0.159 0.924
Br 0.748 0.099 0.123
Br 0.162 0.585 0.087
Br 0.847 0.410 0.931
Br 0.263 0.904 0.888
Br 0.266 0.900 0.623
Br 0.101 0.288 0.118
Br 0.482 0.810 0.076
Br 0.383 0.626 0.882
Br 0.904 0.718 0.618
Br 0.008 0.151 0.588
Br 0.102 0.280 0.387
Br 0.990 0.844 0.094
Br 0.624 0.366 0.125
Br 0.891 0.711 0.894
Br 0.518 0.196 0.576
Br 0.378 0.631 0.626
Br 0.609 0.374 0.381
Br 0.717 0.024 0.754
Br 0.297 0.349 0.753
Br 0.297 0.972 0.259
Br 0.695 0.655 0.260
Cl 0.452 0.796 0.445
Cl 0.140 0.599 0.438
Cl 0.721 0.103 0.392
Cl 0.852 0.404 0.575
Sc has 6 Br/Cl at 2.50–2.67 Å; Tl has 6 to 8 Br/Cl at 3.13–3.86 Å (uncounted ones from 3.53); Fe has 6 Br/Cl at 2.37–2.62 Å.
By those neighbours, no two Sc share an anion; the Tl polyhedra share corners, edges and faces with one another and form a three-dimensional network; no two Fe share an anion. All the bonds between cations and anions together form a three-dimensional network.
Volume 31.47 Å³/atom. Energy +7.5 meV/atom above DFT's lowest, where the learned potential had +7.1 above its own lowest of these.
On the final k-mesh, 3×2×2, the largest force is 0.030 eV/Å.
The gap is 1.07 eV, and direct.
The valence top lies at k = (0.000, 0.000, 0.000) in the calculated cell's axes in the down spin, and is, by the weights at the k-mesh's own edge, 65% Br p, 30% Tl s and 4% Cl p. Its inverse masses along x, y and z are 0.41, 0.93 and 0.70 per electron mass.
The conduction bottom lies at k = (0.000, 0.000, 0.000) in the calculated cell's axes in the down spin, and is, by the weights at the k-mesh's own edge, 92% Fe d and 5% Br p. Its inverse masses along x, y and z are 0.17, -0.03 and 0.01 per electron mass.
The net moment's size is 10.00 μB for the 48 atoms, with Cl 0.00 to 0.08, Fe 3.88 to 3.91 and Br 0.00 to 0.12 in the atoms' spheres.
The relaxation and the bands in r²SCAN+rVV10 took 160.62 CPU core-hours.

F2-1, one ordering of polymorph F2, has 48 atoms in the cell that was calculated.
Its relaxation, from the learned potential's structure, with the volume in Å³/atom, the pressure in GPa, the largest force in eV/Å and the energy in meV/atom above the last step's:
31.068 +0.50 0.116 +1.36
31.693 +0.13 0.113 +1.10
31.544 -0.08 0.213 +0.46
31.334 +0.04 0.227 +0.92
31.311 +0.18 0.344 +1.02
31.488 +0.05 0.078 +0.06
31.498 +0.01 0.004 0.00
Relaxed:
P-1; a 9.290, b 12.099, c 14.270, α 70.5, β 89.9, γ 89.9
Sc 1c 0.000 0.500 0.000
Sc 1d 0.500 0.000 0.000
Tl 2i 0.250 0.266 0.747
Tl 2i 0.250 0.767 0.747
Tl 2i 0.771 0.491 0.753
Tl 2i 0.899 0.842 0.476
Tl 2i 0.105 0.842 0.981
Tl 2i 0.271 0.012 0.246
Tl 2i 0.396 0.343 0.978
Tl 2i 0.602 0.341 0.479
Fe 1g 0.000 0.500 0.500
Fe 1f 0.500 0.000 0.500
Br 2i 0.080 0.684 0.359
Br 2i 0.912 0.688 0.851
Br 2i 0.735 0.409 0.010
Br 2i 0.765 0.909 0.010
Br 2i 0.071 0.005 0.754
Br 2i 0.571 0.905 0.375
Br 2i 0.930 0.403 0.376
Br 2i 0.589 0.187 0.850
Br 2i 0.421 0.185 0.360
Br 2i 0.240 0.915 0.503
Br 2i 0.260 0.415 0.503
Br 2i 0.572 0.496 0.248
Cl 2i 0.067 0.397 0.884
Cl 2i 0.433 0.896 0.885
Sc has 6 Br/Cl at 2.46–2.68 Å; Tl has 7 or 8 Br/Cl at 3.18–3.82 Å (uncounted ones from 3.86); Fe has 6 Br at 2.51–2.62 Å.
By those neighbours, no two Sc share an anion; the Tl polyhedra share corners, edges and faces with one another and form a three-dimensional network; no two Fe share an anion. All the bonds between cations and anions together form a three-dimensional network.

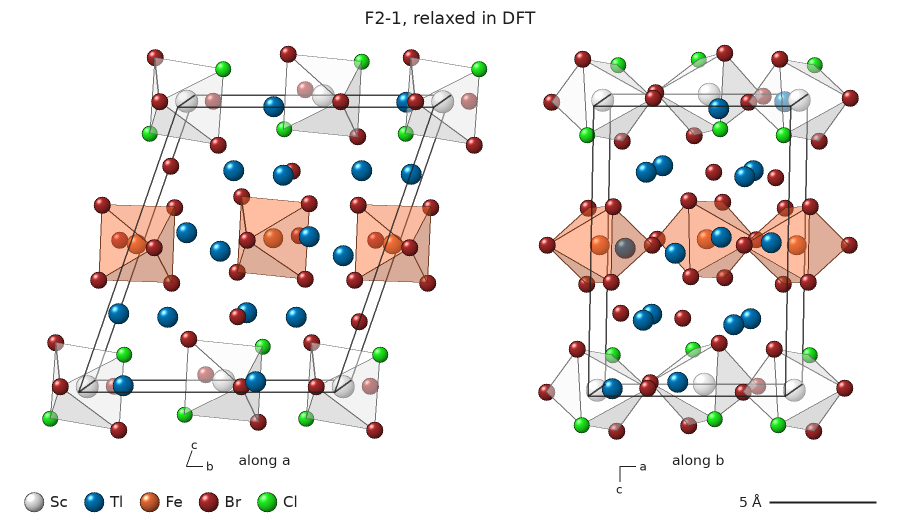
F2-1, relaxed in DFT, seen along a (left) and along b (right), with its conventional cell outlined. Polyhedra are drawn round Sc and Fe, and the bonds of Tl are left out.

Volume 31.50 Å³/atom. Energy +2.8 meV/atom above DFT's lowest, where the learned potential had +0.4 above its own lowest of these.
On the final k-mesh, 3×2×2, the largest force is 0.053 eV/Å.
The gap is 1.01 eV, and the smallest direct one 1.04 eV.
The valence top lies at k = (0.333, 0.500, 0.000) in the calculated cell's axes in the down spin, and is, by the weights at the k-mesh's own edge, 65% Br p and 30% Tl s, 2-fold degenerate or nearly so. Its inverse masses along x, y and z, as a mean over those bands, are 0.37, 0.65 and 0.87 per electron mass.
The conduction bottom lies at k = (0.000, 0.000, 0.000) in the calculated cell's axes in the down spin, and is, by the weights at the k-mesh's own edge, 92% Fe d and 6% Br p. Its inverse masses along x, y and z are 0.26, 0.26 and 0.01 per electron mass.
The net moment's size is 10.00 μB for the 48 atoms, with Fe 3.88 and Br 0.00 to 0.12 in the atoms' spheres.
The relaxation and the bands in r²SCAN+rVV10 took 133.63 CPU core-hours.
The density of states per eV and atom, smeared by 0.1 eV, against the energy in eV from the valence top. An orbital's share counts only what lies in the atoms' spheres. Energies with no states are left out. Columns: total, Cl p, Sc d, Fe d, Br p, Tl s, Tl p, up, down.
-5.4: 0.08 0.00 0.00 0.04 0.01 0.01 0.00 0.08 0.00
-5.2: 0.55 0.00 0.00 0.30 0.06 0.05 0.00 0.51 0.03
-5.0: 0.70 0.00 0.00 0.32 0.07 0.11 0.00 0.53 0.18
-4.8: 0.55 0.01 0.00 0.06 0.07 0.17 0.00 0.29 0.26
-4.6: 0.86 0.02 0.00 0.05 0.12 0.28 0.00 0.42 0.44
-4.4: 0.86 0.02 0.00 0.05 0.11 0.30 0.00 0.45 0.41
-4.2: 0.62 0.01 0.00 0.03 0.08 0.22 0.00 0.35 0.27
-4.0: 0.32 0.01 0.00 0.01 0.06 0.09 0.00 0.19 0.12
-3.8: 0.19 0.00 0.00 0.00 0.04 0.05 0.00 0.07 0.12
-3.6: 0.15 0.02 0.00 0.00 0.03 0.02 0.00 0.07 0.08
-3.4: 0.29 0.04 0.00 0.00 0.06 0.02 0.00 0.15 0.14
-3.2: 0.47 0.03 0.00 0.00 0.17 0.01 0.01 0.25 0.22
-3.0: 0.99 0.07 0.01 0.01 0.35 0.02 0.02 0.47 0.52
-2.8: 1.03 0.08 0.01 0.02 0.35 0.02 0.01 0.46 0.57
-2.6: 1.01 0.08 0.02 0.04 0.34 0.03 0.01 0.43 0.58
-2.4: 0.93 0.06 0.02 0.04 0.34 0.03 0.01 0.41 0.51
-2.2: 0.87 0.06 0.01 0.02 0.33 0.04 0.01 0.41 0.46
-2.0: 1.03 0.07 0.01 0.01 0.40 0.04 0.01 0.55 0.48
-1.8: 0.92 0.05 0.01 0.01 0.39 0.04 0.01 0.45 0.47
-1.6: 1.18 0.07 0.00 0.01 0.52 0.06 0.01 0.60 0.58
-1.4: 1.37 0.06 0.00 0.01 0.66 0.05 0.01 0.72 0.65
-1.2: 1.42 0.05 0.00 0.01 0.73 0.04 0.01 0.73 0.69
-1.0: 1.40 0.05 0.00 0.01 0.74 0.05 0.01 0.73 0.68
-0.8: 1.20 0.02 0.00 0.02 0.65 0.07 0.01 0.61 0.59
-0.6: 0.95 0.01 0.00 0.02 0.49 0.10 0.01 0.47 0.48
-0.4: 0.82 0.01 0.00 0.02 0.39 0.12 0.01 0.44 0.38
-0.2: 0.81 0.01 0.00 0.02 0.39 0.14 0.01 0.45 0.36
0.0: 0.27 0.00 0.00 0.00 0.13 0.06 0.00 0.15 0.13
0.2: 0.01 0.00 0.00 0.00 0.00 0.00 0.00 0.00 0.01
0.8: 0.01 0.00 0.00 0.01 0.00 0.00 0.00 0.00 0.01
1.0: 0.31 0.00 0.00 0.24 0.02 0.00 0.00 0.00 0.31
1.2: 0.29 0.00 0.00 0.22 0.02 0.00 0.00 0.00 0.29
1.4: 0.02 0.00 0.00 0.01 0.00 0.00 0.00 0.00 0.02
1.6: 0.15 0.00 0.00 0.09 0.03 0.00 0.00 0.00 0.15
1.8: 0.16 0.00 0.00 0.10 0.03 0.00 0.00 0.00 0.16
2.0: 0.10 0.00 0.00 0.06 0.02 0.00 0.00 0.00 0.10
3.0: 0.25 0.00 0.15 0.00 0.01 0.00 0.01 0.13 0.12
3.2: 0.74 0.01 0.43 0.00 0.02 0.00 0.02 0.37 0.37
3.4: 0.26 0.01 0.15 0.00 0.01 0.00 0.01 0.13 0.13
3.6: 0.14 0.00 0.02 0.00 0.01 0.00 0.03 0.08 0.06
3.8: 0.35 0.00 0.05 0.00 0.02 0.00 0.07 0.18 0.17
4.0: 0.49 0.00 0.08 0.00 0.03 0.00 0.09 0.25 0.23
4.2: 0.63 0.00 0.09 0.00 0.04 0.00 0.12 0.32 0.31
4.4: 0.75 0.00 0.09 0.00 0.04 0.00 0.16 0.38 0.37
4.6: 0.76 0.01 0.08 0.00 0.05 0.00 0.17 0.37 0.39
4.8: 0.65 0.00 0.04 0.00 0.04 0.00 0.16 0.33 0.32
5.0: 0.82 0.01 0.04 0.00 0.06 0.00 0.21 0.42 0.40
5.2: 0.81 0.01 0.04 0.00 0.06 0.00 0.22 0.40 0.41
5.4: 0.72 0.01 0.03 0.00 0.06 0.00 0.20 0.36 0.36
5.6: 0.79 0.01 0.02 0.00 0.07 0.01 0.22 0.39 0.39
5.8: 0.75 0.01 0.02 0.00 0.08 0.00 0.21 0.37 0.38

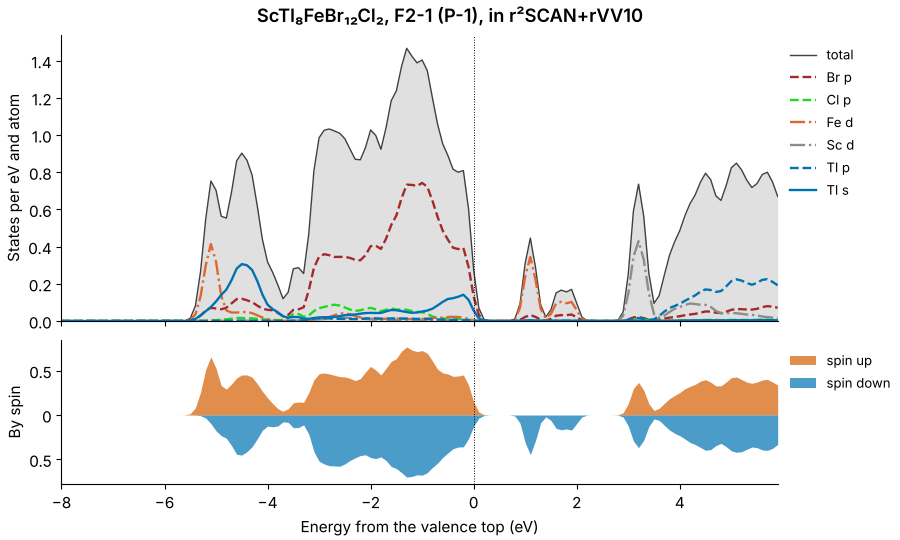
Density of states of F2-1, smeared by 0.1 eV. The gap on the k-mesh is 1.01 eV. The valence top has most weight on Br p, and the conduction bottom on Fe d. No bands along a path were calculated for this cell of 48 atoms.
